# Core-level photoemission: Fr3Pd5, polymorph S53

Fr3Pd5 is treated as an alloy, with no charges.

A core electron's binding energy is the cost of taking it out, and has two parts. The first is the depth of its level in the ground state, which follows the electrostatic potential at the atom. The second is the energy that the other electrons gain as they screen the hole. The second's change between crystals can outweigh the first's, so both are calculated. What the hole adds to the depth is E(hole) − E(ground) + the level in that supercell + the images' correction, or in a metal less the Fermi level in place of that correction. Softer PAW files move the zero of all levels, so a supercell's level differs from that in the crystal's own cell.

The depths come from the crystal's own cell, in r²SCAN at a cutoff of 500 eV, on the structure that r²SCAN+rVV10 relaxed. They are repeated in LAK, a meta-GGA of another design, for an error bar. A level includes exchange and correlation, and feels the potential over its own shell, so its shifts differ from shell to shell, and from those of the electrostatic potential at the core. The holes are made one at a time in supercells, in the same functional at 450 eV with the atoms held, and with softer PAW files for the atoms that only screen. They are made on sites that are picked to differ in depth and in neighbours, and each other site takes the screening of the one that is most like it in both.

Every energy with a hole holds a constant of that atom's PAW file, so the sums below aren't binding energies, and only their differences between crystals or sites have meaning. Each crystal's energies are counted from its own valence top, or from its Fermi level if it has no gap. A spectrometer counts from the Fermi level, whose place in a gap depends on the sample, so a measurement would shift all of one insulator's lines together, and their spacings are the safer test. Spin–orbit partners, multiplets and satellites aren't calculated.

Polymorph S53, in its structure S27, has the space group P1 and 16 atoms in its cell. Taken as metals: Fr3Pd5, Fr2Pd3, Pd.

For reference, Fr2Pd3 and Pd are relaxed in the same way and put through the same calculation. They made up the lowest mixture of competing phases at 0 K in the learned potential of the structure search. DFT may favour another mixture, so a sample that split could hold other phases, with other spectra.

## Fr3Pd5, polymorph S53, ordering S27

Within 0.02 Å its space group is P1, and its cell of 16 atoms has these vectors in Å, which fix x, y and z: a₁ = (5.2212, 0.0090, 0.0008); a₂ = (-0.0354, 9.5380, -0.0234); a₃ = (-1.5000, -0.9513, 11.3972). Each atom's number in VASP's tables for this cell (a supercell has its own), its site and its fractional coordinates are:

```
  1 Pd1   0.44167 0.50942 0.32185
  2 Pd2   0.84531 0.49636 0.92047
  3 Pd3   0.24465 0.47904 0.52075
  4 Pd4   0.04870 0.51156 0.72273
  5 Pd5   0.64872 0.50266 0.12304
  6 Pd6   0.14719 0.44944 0.11910
  7 Pd7   0.54718 0.43906 0.71786
  8 Pd8   0.74393 0.47081 0.51998
  9 Pd9   0.93998 0.44208 0.31698
 10 Pd10  0.34437 0.45785 0.91789
 11 Fr1   0.94058 0.76826 0.39291
 12 Fr2   0.71179 0.18177 0.00860
 13 Fr3   0.42288 0.18217 0.34657
 14 Fr4   0.55515 0.76697 0.71977
 15 Fr5   0.04294 0.18395 0.67607
 16 Fr6   0.22621 0.77100 0.05508
```

| Site | Atoms in the cell | Neighbours (within 1.2 times either atom's nearest, as they are or scaled by covalent radii, with no atom but hydrogen between; a cation among anions lists only those) |
| --- | --- | --- |
| Pd1 | 1 | 6 Pd at 2.64–2.69 Å; 1 Fr at 3.16 Å; 2 Fr at 3.55–3.72 Å |
| Pd2 | 1 | 6 Pd at 2.64–2.68 Å; 2 Fr at 3.35–3.42 Å; 1 Fr at 3.80 Å |
| Pd3 | 1 | 6 Pd at 2.61–2.67 Å; 4 Fr at 3.52–3.68 Å |
| Pd4 | 1 | 6 Pd at 2.65–2.70 Å; 1 Fr at 3.13 Å; 2 Fr at 3.55–3.60 Å |
| Pd5 | 1 | 6 Pd at 2.64–2.68 Å; 2 Fr at 3.26–3.46 Å |
| Pd6 | 1 | 6 Pd at 2.64–2.68 Å; 2 Fr at 3.25–3.46 Å |
| Pd7 | 1 | 6 Pd at 2.65–2.70 Å; 1 Fr at 3.13 Å; 2 Fr at 3.54–3.61 Å |
| Pd8 | 1 | 6 Pd at 2.61–2.67 Å; 4 Fr at 3.51–3.71 Å |
| Pd9 | 1 | 6 Pd at 2.64–2.69 Å; 1 Fr at 3.16 Å; 2 Fr at 3.54–3.73 Å |
| Pd10 | 1 | 6 Pd at 2.64–2.68 Å; 2 Fr at 3.36–3.42 Å; 1 Fr at 3.83 Å |
| Fr1 | 1 | 1 Pd at 3.16 Å; 4 Pd at 3.51–3.72 Å; 7 Fr at 4.35–5.03 Å |
| Fr2 | 1 | 4 Pd at 3.26–3.46 Å; 2 Fr at 4.36–4.41 Å; 5 Fr at 4.77–5.02 Å |
| Fr3 | 1 | 1 Pd at 3.16 Å; 4 Pd at 3.53–3.73 Å; 7 Fr at 4.36–5.02 Å |
| Fr4 | 1 | 1 Pd at 3.13 Å; 5 Pd at 3.55–3.80 Å; 7 Fr at 4.43–4.95 Å |
| Fr5 | 1 | 1 Pd at 3.13 Å; 5 Pd at 3.54–3.83 Å; 7 Fr at 4.41–4.90 Å |
| Fr6 | 1 | 4 Pd at 3.25–3.46 Å; 7 Fr at 4.35–5.03 Å |

The ground state in r²SCAN, on a 7×4×3 mesh, where the Fermi level is at 3.6862 eV. Its core levels, by atom, are:

```
       N       E                     dE             d eps       ncg     rms          rms(c)
DAV:  13    -0.589437789682E+03   -0.29655E-06   -0.34696E-06  6840   0.230E-02
   1 F= -.58943779E+03 E0= -.58941724E+03  d E =-.411035E-01

the core state eigenenergies are
   1-  1s -24264.0006  2s  -3561.7279  2p  -3198.6338  3s   -648.5730  3p   -527.9618
       3d   -336.3114
   2-  1s -24263.9825  2s  -3561.7135  2p  -3198.6193  3s   -648.5577  3p   -527.9465
       3d   -336.2964
   3-  1s -24263.9704  2s  -3561.7045  2p  -3198.6101  3s   -648.5491  3p   -527.9380
       3d   -336.2880
   4-  1s -24264.0141  2s  -3561.7414  2p  -3198.6472  3s   -648.5876  3p   -527.9764
       3d   -336.3259
   5-  1s -24263.9827  2s  -3561.7116  2p  -3198.6175  3s   -648.5557  3p   -527.9445
       3d   -336.2943
   6-  1s -24263.9861  2s  -3561.7151  2p  -3198.6209  3s   -648.5592  3p   -527.9480
       3d   -336.2978
   7-  1s -24264.0157  2s  -3561.7427  2p  -3198.6485  3s   -648.5888  3p   -527.9776
       3d   -336.3271
   8-  1s -24263.9687  2s  -3561.7027  2p  -3198.6083  3s   -648.5473  3p   -527.9361
       3d   -336.2861
   9-  1s -24263.9984  2s  -3561.7257  2p  -3198.6316  3s   -648.5706  3p   -527.9594
       3d   -336.3091
  10-  1s -24263.9842  2s  -3561.7157  2p  -3198.6214  3s   -648.5597  3p   -527.9486
       3d   -336.2985
  11-  1s-101598.4515  2s -18628.9533  2p -15750.2350  3s  -4613.7439  3p  -3800.7178
       3d  -3037.9776  4s  -1125.5200  4p   -858.2644  4d   -569.0834  4f   -255.5046
       5s   -224.3917  5p   -145.1128  5d    -57.1497
  12-  1s-101598.4629  2s -18628.9646  2p -15750.2463  3s  -4613.7551  3p  -3800.7290
       3d  -3037.9888  4s  -1125.5310  4p   -858.2754  4d   -569.0944  4f   -255.5156
       5s   -224.4024  5p   -145.1235  5d    -57.1602
  13-  1s-101598.4524  2s -18628.9543  2p -15750.2360  3s  -4613.7448  3p  -3800.7188
       3d  -3037.9786  4s  -1125.5208  4p   -858.2652  4d   -569.0842  4f   -255.5054
       5s   -224.3924  5p   -145.1135  5d    -57.1504
  14-  1s-101598.4374  2s -18628.9394  2p -15750.2211  3s  -4613.7299  3p  -3800.7039
       3d  -3037.9637  4s  -1125.5061  4p   -858.2505  4d   -569.0695  4f   -255.4907
       5s   -224.3778  5p   -145.0990  5d    -57.1361
  15-  1s-101598.4409  2s -18628.9428  2p -15750.2245  3s  -4613.7334  3p  -3800.7074
       3d  -3037.9672  4s  -1125.5096  4p   -858.2540  4d   -569.0730  4f   -255.4942
       5s   -224.3814  5p   -145.1026  5d    -57.1397
  16-  1s-101598.4586  2s -18628.9603  2p -15750.2420  3s  -4613.7508  3p  -3800.7247
       3d  -3037.9845  4s  -1125.5268  4p   -858.2711  4d   -569.0901  4f   -255.5114
       5s   -224.3982  5p   -145.1193  5d    -57.1561
```

The ground state in LAK, on a 7×4×3 mesh, where the Fermi level is at 3.8983 eV. Its core levels, by atom, are:

```
       N       E                     dE             d eps       ncg     rms          rms(c)
DAV:  13     0.598383764764E+03    0.21944E-05   -0.12015E-05  9224   0.451E-02
   1 F= 0.59838376E+03 E0= 0.59840711E+03  d E =-.466897E-01

the core state eigenenergies are
   1-  1s -24284.3881  2s  -3572.7763  2p  -3210.6935  3s   -652.8753  3p   -532.2415
       3d   -340.7575
   2-  1s -24284.3717  2s  -3572.7636  2p  -3210.6807  3s   -652.8621  3p   -532.2284
       3d   -340.7445
   3-  1s -24284.3700  2s  -3572.7646  2p  -3210.6817  3s   -652.8633  3p   -532.2296
       3d   -340.7457
   4-  1s -24284.3997  2s  -3572.7878  2p  -3210.7049  3s   -652.8880  3p   -532.2542
       3d   -340.7701
   5-  1s -24284.3710  2s  -3572.7607  2p  -3210.6779  3s   -652.8585  3p   -532.2247
       3d   -340.7409
   6-  1s -24284.3747  2s  -3572.7643  2p  -3210.6815  3s   -652.8621  3p   -532.2284
       3d   -340.7445
   7-  1s -24284.4032  2s  -3572.7910  2p  -3210.7082  3s   -652.8909  3p   -532.2571
       3d   -340.7730
   8-  1s -24284.3670  2s  -3572.7616  2p  -3210.6786  3s   -652.8604  3p   -532.2267
       3d   -340.7428
   9-  1s -24284.3851  2s  -3572.7733  2p  -3210.6905  3s   -652.8724  3p   -532.2386
       3d   -340.7546
  10-  1s -24284.3746  2s  -3572.7668  2p  -3210.6839  3s   -652.8650  3p   -532.2312
       3d   -340.7474
  11-  1s-101634.3292  2s -18653.4845  2p -15777.5315  3s  -4625.4197  3p  -3813.1197
       3d  -3051.7542  4s  -1131.3151  4p   -863.9706  4d   -574.9784  4f   -261.0933
       5s   -227.1086  5p   -147.5238  5d    -59.1149
  12-  1s-101634.3399  2s -18653.4951  2p -15777.5420  3s  -4625.4302  3p  -3813.1302
       3d  -3051.7647  4s  -1131.3255  4p   -863.9811  4d   -574.9888  4f   -261.1037
       5s   -227.1190  5p   -147.5342  5d    -59.1251
  13-  1s-101634.3310  2s -18653.4863  2p -15777.5333  3s  -4625.4214  3p  -3813.1214
       3d  -3051.7559  4s  -1131.3166  4p   -863.9722  4d   -574.9799  4f   -261.0948
       5s   -227.1099  5p   -147.5250  5d    -59.1161
  14-  1s-101634.3145  2s -18653.4699  2p -15777.5168  3s  -4625.4051  3p  -3813.1051
       3d  -3051.7396  4s  -1131.3005  4p   -863.9561  4d   -574.9638  4f   -261.0788
       5s   -227.0942  5p   -147.5095  5d    -59.1006
  15-  1s-101634.3170  2s -18653.4724  2p -15777.5193  3s  -4625.4077  3p  -3813.1077
       3d  -3051.7421  4s  -1131.3031  4p   -863.9587  4d   -574.9664  4f   -261.0814
       5s   -227.0969  5p   -147.5122  5d    -59.1033
  16-  1s-101634.3363  2s -18653.4915  2p -15777.5385  3s  -4625.4267  3p  -3813.1267
       3d  -3051.7612  4s  -1131.3220  4p   -863.9775  4d   -574.9852  4f   -261.1002
       5s   -227.1155  5p   -147.5307  5d    -59.1216
```

A level's depth is the Fermi level less its own energy:

| Site | Shell | Depth in r²SCAN (eV) | Depth in LAK (eV) |
| --- | --- | --- | --- |
| Pd1 | 3d | 339.998 | 344.656 |
| Pd2 | 3d | 339.983 | 344.643 |
| Pd3 | 3d | 339.974 | 344.644 |
| Pd4 | 3d | 340.012 | 344.668 |
| Pd5 | 3d | 339.981 | 344.639 |
| Pd6 | 3d | 339.984 | 344.643 |
| Pd7 | 3d | 340.013 | 344.671 |
| Pd8 | 3d | 339.972 | 344.641 |
| Pd9 | 3d | 339.995 | 344.653 |
| Pd10 | 3d | 339.985 | 344.646 |
| Fr1 | 4f | 259.191 | 264.992 |
| Fr2 | 4f | 259.202 | 265.002 |
| Fr3 | 4f | 259.192 | 264.993 |
| Fr4 | 4f | 259.177 | 264.977 |
| Fr5 | 4f | 259.180 | 264.980 |
| Fr6 | 4f | 259.198 | 264.998 |

Its holes are made in a supercell of 32 atoms, in which a hole's images lie at least 10.4 Å away. It has no gap, so the electron stays in the cell, at the Fermi level.

A hole in Pd6's 3d shell, on a 4×4×3 mesh. The settings with the hole are below, and then the last cycles without it and with it.

```
ENCUT = 450
LREAL = Auto
NBANDS = 173
ISMEAR = 0
SIGMA = 0.1
NELECT = 317.0
METAGGA = R2SCAN
ICORELEVEL = 2
CLNT = 1
CLN = 3
CLL = 2
CLZ = 1

       N       E                     dE             d eps       ncg     rms          rms(c)
DAV:  10    -0.120698263230E+04   -0.32655E-04   -0.49645E-04 11654   0.105E-01    0.852E-02
DAV:  11    -0.120698263636E+04   -0.40590E-05   -0.25065E-04  9544   0.839E-02
   1 F= -.12069826E+04 E0= -.12069427E+04  d E =-.799318E-01
the core state eigenenergies are
   1-  1s -24263.5846  2s  -3561.3326  2p  -3198.2356  3s   -648.2095  3p   -527.5984
       3d   -335.9458

       N       E                     dE             d eps       ncg     rms          rms(c)
DAV:  12    -0.159104878849E+04    0.10910E-03   -0.14427E-03 14062   0.188E-01    0.207E-01
DAV:  13    -0.159104878573E+04    0.27612E-05   -0.18276E-04  9288   0.461E-02
   1 F= -.15910488E+04 E0= -.15910136E+04  d E =-.703573E-01
```

VASP's list of core levels for the supercell without the hole has it at -335.9458 eV, and that run has its Fermi level at 3.9644 eV. So the hole adds (-1591.014) − (-1206.943) + (-335.946) − (3.964) = -723.981 eV to the level's depth.

A hole in Pd7's 3d shell, on a 4×4×3 mesh. The settings with the hole are below, and then the last cycles without it and with it.

```
ENCUT = 450
LREAL = Auto
NBANDS = 173
ISMEAR = 0
SIGMA = 0.1
NELECT = 317.0
METAGGA = R2SCAN
ICORELEVEL = 2
CLNT = 1
CLN = 3
CLL = 2
CLZ = 1

       N       E                     dE             d eps       ncg     rms          rms(c)
DAV:  22    -0.120698369055E+04   -0.67591E-04   -0.81381E-04 14416   0.151E-01    0.659E-02
DAV:  23    -0.120698366027E+04    0.30280E-04   -0.47125E-05  5160   0.563E-02
   1 F= -.12069837E+04 E0= -.12069437E+04  d E =-.799686E-01
the core state eigenenergies are
   1-  1s -24263.6265  2s  -3561.3722  2p  -3198.2753  3s   -648.2500  3p   -527.6388
       3d   -335.9861

       N       E                     dE             d eps       ncg     rms          rms(c)
DAV:  12    -0.159100175647E+04    0.14068E-03   -0.17244E-03 14516   0.203E-01    0.166E-01
DAV:  13    -0.159100176044E+04   -0.39779E-05   -0.21666E-04  9520   0.454E-02
   1 F= -.15910018E+04 E0= -.15909657E+04  d E =-.721012E-01
```

VASP's list of core levels for the supercell without the hole has it at -335.9861 eV, and that run has its Fermi level at 3.9642 eV. So the hole adds (-1590.966) − (-1206.944) + (-335.986) − (3.964) = -723.972 eV to the level's depth.

A hole in Fr1's 4f shell, on a 4×4×3 mesh. The settings with the hole are below, and then the last cycles without it and with it.

```
ENCUT = 450
LREAL = Auto
NBANDS = 169
ISMEAR = 0
SIGMA = 0.1
METAGGA = R2SCAN
ICORELEVEL = 2
CLNT = 2
CLN = 4
CLL = 3
CLZ = 1
NELECT = 309.0

       N       E                     dE             d eps       ncg     rms          rms(c)
DAV:  10    -0.120847462138E+04   -0.69967E-04   -0.29952E-04  9056   0.824E-02    0.536E-02
DAV:  11    -0.120847460568E+04    0.15697E-04   -0.17591E-04  8056   0.694E-02
   1 F= -.12084746E+04 E0= -.12084347E+04  d E =-.798111E-01
the core state eigenenergies are
  21-  1s-101598.1038  2s -18628.6056  2p -15749.8873  3s  -4613.3961  3p  -3800.3701
       3d  -3037.6298  4s  -1125.1722  4p   -857.9166  4d   -568.7356  4f   -255.1568
       5s   -224.0439  5p   -144.7651  5d    -56.8020

       N       E                     dE             d eps       ncg     rms          rms(c)
DAV:  15    -0.122487594270E+04   -0.39144E-04   -0.10167E-04  7184   0.217E-02    0.175E-01
DAV:  16    -0.122487594716E+04   -0.44526E-05   -0.18539E-05  5144   0.999E-03
   1 F= -.12248759E+04 E0= -.12248369E+04  d E =-.781026E-01
```

VASP's list of core levels for the supercell without the hole has it at -255.1568 eV, and that run has its Fermi level at 3.9820 eV. So the hole adds (-1224.837) − (-1208.435) + (-255.157) − (3.982) = -275.541 eV to the level's depth.

A hole in Fr4's 4f shell, on a 4×4×3 mesh. The settings with the hole are below, and then the last cycles without it and with it.

```
ENCUT = 450
LREAL = Auto
NBANDS = 169
ISMEAR = 0
SIGMA = 0.1
METAGGA = R2SCAN
ICORELEVEL = 2
CLNT = 2
CLN = 4
CLL = 3
CLZ = 1
NELECT = 309.0

       N       E                     dE             d eps       ncg     rms          rms(c)
DAV:  10    -0.120847462138E+04   -0.69967E-04   -0.29952E-04  9056   0.824E-02    0.536E-02
DAV:  11    -0.120847460568E+04    0.15697E-04   -0.17591E-04  8056   0.694E-02
   1 F= -.12084746E+04 E0= -.12084347E+04  d E =-.798111E-01
the core state eigenenergies are
  21-  1s-101598.0891  2s -18628.5909  2p -15749.8726  3s  -4613.3814  3p  -3800.3554
       3d  -3037.6151  4s  -1125.1575  4p   -857.9019  4d   -568.7209  4f   -255.1421
       5s   -224.0292  5p   -144.7503  5d    -56.7873

       N       E                     dE             d eps       ncg     rms          rms(c)
DAV:  15    -0.122488919329E+04   -0.38270E-04   -0.12845E-04  7552   0.242E-02    0.209E-01
DAV:  16    -0.122488919473E+04   -0.14380E-05   -0.19678E-05  5152   0.105E-02
   1 F= -.12248892E+04 E0= -.12248495E+04  d E =-.793054E-01
```

VASP's list of core levels for the supercell without the hole has it at -255.1421 eV, and that run has its Fermi level at 3.9820 eV. So the hole adds (-1224.850) − (-1208.435) + (-255.142) − (3.982) = -275.539 eV to the level's depth.

| Site | Depth (eV) | Hole taken from | What it adds (eV) | Sum (eV) |
| --- | --- | --- | --- | --- |
| Pd1 | 339.998 | Pd7 | -723.972 | -383.975 |
| Pd2 | 339.983 | Pd6 | -723.981 | -383.999 |
| Pd3 | 339.974 | Pd6 | -723.981 | -384.007 |
| Pd4 | 340.012 | Pd7 | -723.972 | -383.960 |
| Pd5 | 339.981 | Pd6 | -723.981 | -384.001 |
| Pd6 | 339.984 | Pd6 | -723.981 | -383.997 |
| Pd7 | 340.013 | Pd7 | -723.972 | -383.959 |
| Pd8 | 339.972 | Pd6 | -723.981 | -384.009 |
| Pd9 | 339.995 | Pd7 | -723.972 | -383.977 |
| Pd10 | 339.985 | Pd6 | -723.981 | -383.996 |
| Fr1 | 259.191 | Fr1 | -275.541 | -16.350 |
| Fr2 | 259.202 | Fr1 | -275.541 | -16.339 |
| Fr3 | 259.192 | Fr1 | -275.541 | -16.349 |
| Fr4 | 259.177 | Fr4 | -275.539 | -16.362 |
| Fr5 | 259.180 | Fr4 | -275.539 | -16.359 |
| Fr6 | 259.198 | Fr1 | -275.541 | -16.343 |

## Fr2Pd3, a competing phase

Within 0.02 Å its space group is C2/m, and its cell of 5 atoms has these vectors in Å, which fix x, y and z: a₁ = (0.0000, -4.5641, 0.0000); a₂ = (-3.9525, 2.2820, -0.0267); a₃ = (-1.3300, 2.2820, -9.7118). Each atom's number in VASP's tables for this cell (a supercell has its own), its site and its fractional coordinates are:

```
  1 Pd1   0.15531 0.34644 0.96419
  2 Pd2   0.50020 0.00055 0.99984
  3 Pd1   0.84527 0.65453 0.03602
  4 Fr1   0.25935 0.23274 0.28596
  5 Fr1   0.73952 0.76506 0.71398
```

| Site | Atoms in the cell | Neighbours (within 1.2 times either atom's nearest, as they are or scaled by covalent radii, with no atom but hydrogen between; a cation among anions lists only those) |
| --- | --- | --- |
| Pd1 | 2 | 6 Pd at 2.66–2.73 Å; 1 Fr at 3.12 Å; 3 Fr at 3.58–3.59 Å |
| Pd2 | 1 | 6 Pd at 2.66 Å; 6 Fr at 3.82–3.83 Å |
| Fr1 | 2 | 1 Pd at 3.12 Å; 6 Pd at 3.58–3.83 Å; 6 Fr at 4.56 Å |

The ground state in r²SCAN, on a 9×9×4 mesh, where the Fermi level is at 3.9106 eV. Its core levels, by atom, are:

```
       N       E                     dE             d eps       ncg     rms          rms(c)
DAV:  13    -0.189422594777E+03   -0.91239E-06   -0.83164E-06 18520   0.456E-02
   1 F= -.18942259E+03 E0= -.18941602E+03  d E =-.131472E-01

the core state eigenenergies are
   1-  1s -24263.6836  2s  -3561.4028  2p  -3198.3092  3s   -648.2472  3p   -527.6359
       3d   -335.9851
   2-  1s -24263.7370  2s  -3561.4703  2p  -3198.3761  3s   -648.3101  3p   -527.6990
       3d   -336.0495
   3-  1s -24263.6813  2s  -3561.4003  2p  -3198.3068  3s   -648.2447  3p   -527.6334
       3d   -335.9826
   4-  1s-101598.2243  2s -18628.7258  2p -15750.0076  3s  -4613.5166  3p  -3800.4906
       3d  -3037.7503  4s  -1125.2933  4p   -858.0378  4d   -568.8569  4f   -255.2781
       5s   -224.1662  5p   -144.8877  5d    -56.9251
   5-  1s-101598.2248  2s -18628.7264  2p -15750.0081  3s  -4613.5172  3p  -3800.4911
       3d  -3037.7508  4s  -1125.2939  4p   -858.0383  4d   -568.8574  4f   -255.2786
       5s   -224.1667  5p   -144.8882  5d    -56.9255
```

The ground state in LAK, on a 9×9×4 mesh, where the Fermi level is at 4.1854 eV. Its core levels, by atom, are:

```
       N       E                     dE             d eps       ncg     rms          rms(c)
DAV:  12     0.190744074889E+03    0.70367E-06   -0.17794E-06 10259   0.138E-02
   1 F= 0.19074407E+03 E0= 0.19074835E+03  d E =-.854237E-02

the core state eigenenergies are
   1-  1s -24284.0643  2s  -3572.4437  2p  -3210.3613  3s   -652.5408  3p   -531.9069
       3d   -340.4227
   2-  1s -24284.0928  2s  -3572.4851  2p  -3210.4024  3s   -652.5792  3p   -531.9454
       3d   -340.4620
   3-  1s -24284.0625  2s  -3572.4417  2p  -3210.3593  3s   -652.5387  3p   -531.9048
       3d   -340.4206
   4-  1s-101634.1046  2s -18653.2597  2p -15777.3067  3s  -4625.1954  3p  -3812.8954
       3d  -3051.5298  4s  -1131.0916  4p   -863.7473  4d   -574.7551  4f   -260.8701
       5s   -226.8867  5p   -147.3024  5d    -58.8933
   5-  1s-101634.1050  2s -18653.2601  2p -15777.3071  3s  -4625.1958  3p  -3812.8958
       3d  -3051.5302  4s  -1131.0920  4p   -863.7477  4d   -574.7554  4f   -260.8704
       5s   -226.8870  5p   -147.3026  5d    -58.8936
```

A level's depth is the Fermi level less its own energy:

| Site | Shell | Depth in r²SCAN (eV) | Depth in LAK (eV) |
| --- | --- | --- | --- |
| Pd1 | 3d | 339.894 | 344.607 |
| Pd2 | 3d | 339.960 | 344.647 |
| Fr1 | 4f | 259.189 | 265.056 |

Its holes are made in a supercell of 35 atoms, in which a hole's images lie at least 11.9 Å away. It has no gap, so the electron stays in the cell, at the Fermi level.

A hole in Pd1's 3d shell, on a 3×3×3 mesh. The settings with the hole are below, and then the last cycles without it and with it.

```
ENCUT = 450
LREAL = Auto
NBANDS = 188
ISMEAR = 0
SIGMA = 0.1
NELECT = 345.0
METAGGA = R2SCAN
ICORELEVEL = 2
CLNT = 1
CLN = 3
CLL = 2
CLZ = 1

       N       E                     dE             d eps       ncg     rms          rms(c)
DAV:  20    -0.135556208881E+04    0.42113E-03   -0.65626E-04  8064   0.217E-01    0.167E-01
DAV:  21    -0.135556210661E+04   -0.17802E-04   -0.23947E-04  5176   0.438E-02
   1 F= -.13555621E+04 E0= -.13555044E+04  d E =-.115390E+00
the core state eigenenergies are
   1-  1s -24263.3740  2s  -3561.1134  2p  -3198.0169  3s   -647.9897  3p   -527.3785
       3d   -335.7255

       N       E                     dE             d eps       ncg     rms          rms(c)
DAV:  13    -0.173954841149E+04    0.11183E-04   -0.68860E-04  8128   0.126E-01    0.103E-01
DAV:  14    -0.173954843632E+04   -0.24834E-04   -0.14199E-04  4348   0.327E-02
   1 F= -.17395484E+04 E0= -.17394936E+04  d E =-.109619E+00
```

VASP's list of core levels for the supercell without the hole has it at -335.7255 eV, and that run has its Fermi level at 4.2199 eV. So the hole adds (-1739.494) − (-1355.504) + (-335.726) − (4.220) = -723.935 eV to the level's depth.

A hole in Pd2's 3d shell, on a 3×3×3 mesh. The settings with the hole are below, and then the last cycles without it and with it.

```
ENCUT = 450
LREAL = Auto
NBANDS = 188
ISMEAR = 0
SIGMA = 0.1
NELECT = 345.0
METAGGA = R2SCAN
ICORELEVEL = 2
CLNT = 1
CLN = 3
CLL = 2
CLZ = 1

       N       E                     dE             d eps       ncg     rms          rms(c)
DAV:  11    -0.135555790404E+04   -0.18479E-04   -0.43828E-04  5912   0.101E-01    0.468E-02
DAV:  12    -0.135555787780E+04    0.26238E-04   -0.11795E-04  3792   0.655E-02
   1 F= -.13555579E+04 E0= -.13555003E+04  d E =-.115232E+00
the core state eigenenergies are
   1-  1s -24263.4036  2s  -3561.1551  2p  -3198.0582  3s   -648.0264  3p   -527.4153
       3d   -335.7636

       N       E                     dE             d eps       ncg     rms          rms(c)
DAV:  12    -0.173958781355E+04    0.19009E-03   -0.92105E-04  8824   0.109E-01    0.186E-01
DAV:  13    -0.173958780096E+04    0.12599E-04   -0.21967E-04  5408   0.476E-02
   1 F= -.17395878E+04 E0= -.17395289E+04  d E =-.117799E+00
```

VASP's list of core levels for the supercell without the hole has it at -335.7636 eV, and that run has its Fermi level at 4.2202 eV. So the hole adds (-1739.529) − (-1355.500) + (-335.764) − (4.220) = -724.012 eV to the level's depth.

A hole in Fr1's 4f shell, on a 3×3×3 mesh. The settings with the hole are below, and then the last cycles without it and with it.

```
ENCUT = 450
LREAL = Auto
NBANDS = 184
ISMEAR = 0
SIGMA = 0.1
METAGGA = R2SCAN
ICORELEVEL = 2
CLNT = 2
CLN = 4
CLL = 3
CLZ = 1
NELECT = 337.0

       N       E                     dE             d eps       ncg     rms          rms(c)
DAV:   9    -0.135705191507E+04   -0.42203E-04   -0.93199E-05  3616   0.323E-02    0.369E-02
DAV:  10    -0.135705191787E+04   -0.27924E-05   -0.21990E-05  2912   0.224E-02
   1 F= -.13570519E+04 E0= -.13569943E+04  d E =-.115189E+00
the core state eigenenergies are
  22-  1s-101597.8640  2s -18628.3661  2p -15749.6478  3s  -4613.1575  3p  -3800.1315
       3d  -3037.3911  4s  -1124.9350  4p   -857.6795  4d   -568.4986  4f   -254.9199
       5s   -223.8093  5p   -144.5312  5d    -56.5694

       N       E                     dE             d eps       ncg     rms          rms(c)
DAV:  14    -0.137350806854E+04   -0.59941E-04   -0.20679E-04  5216   0.411E-02    0.129E-01
DAV:  15    -0.137350808449E+04   -0.15943E-04   -0.21496E-05  3136   0.118E-02
   1 F= -.13735081E+04 E0= -.13734563E+04  d E =-.103576E+00
```

VASP's list of core levels for the supercell without the hole has it at -254.9199 eV, and that run has its Fermi level at 4.2360 eV. So the hole adds (-1373.456) − (-1356.994) + (-254.920) − (4.236) = -275.618 eV to the level's depth.

| Site | Depth (eV) | Hole taken from | What it adds (eV) | Sum (eV) |
| --- | --- | --- | --- | --- |
| Pd1 | 339.894 | Pd1 | -723.935 | -384.040 |
| Pd2 | 339.960 | Pd2 | -724.012 | -384.052 |
| Fr1 | 259.189 | Fr1 | -275.618 | -16.429 |

## Pd, a competing phase

Within 0.02 Å its space group is Fm-3m, and its cell of 1 atom has these vectors in Å, which fix x, y and z: a₁ = (0.0000, 1.9453, 1.9453); a₂ = (1.9453, 0.0000, 1.9453); a₃ = (1.9453, 1.9453, 0.0000). Each atom's number in VASP's tables for this cell (a supercell has its own), its site and its fractional coordinates are:

```
  1 Pd1   0.00000 0.00000 0.00000
```

| Site | Atoms in the cell | Neighbours (within 1.2 times either atom's nearest, as they are or scaled by covalent radii, with no atom but hydrogen between; a cation among anions lists only those) |
| --- | --- | --- |
| Pd1 | 1 | 12 Pd at 2.75 Å |

The ground state in r²SCAN, on a 15×15×15 mesh, where the Fermi level is at 8.2690 eV. Its core levels, by atom, are:

```
       N       E                     dE             d eps       ncg     rms          rms(c)
DAV:   8    -0.214715322168E+02   -0.19078E-06   -0.35575E-08  2968   0.283E-03
   1 F= -.21471532E+02 E0= -.21466572E+02  d E =-.992061E-02

the core state eigenenergies are
   1-  1s -24259.5231  2s  -3557.2768  2p  -3194.1801  3s   -644.1393  3p   -523.5282
       3d   -331.8777
```

The ground state in LAK, on a 15×15×15 mesh, where the Fermi level is at 8.6144 eV. Its core levels, by atom, are:

```
       N       E                     dE             d eps       ncg     rms          rms(c)
DAV:  10     0.259320784639E+02   -0.84606E-08   -0.87911E-09  2408   0.217E-03
   1 F= 0.25932078E+02 E0= 0.25936979E+02  d E =-.980015E-02

the core state eigenenergies are
   1-  1s -24279.7331  2s  -3568.1477  2p  -3206.0623  3s   -648.2701  3p   -527.6365
       3d   -336.1517
```

A level's depth is the Fermi level less its own energy:

| Site | Shell | Depth in r²SCAN (eV) | Depth in LAK (eV) |
| --- | --- | --- | --- |
| Pd1 | 3d | 340.147 | 344.766 |

Its holes are made in a supercell of 27 atoms, in which a hole's images lie at least 8.3 Å away. It has no gap, so the electron stays in the cell, at the Fermi level.

A hole in Pd1's 3d shell, on a 6×5×5 mesh. The settings with the hole are below, and then the last cycles without it and with it.

```
ENCUT = 450
LREAL = Auto
NBANDS = 152
ISMEAR = 0
SIGMA = 0.1
NELECT = 279.0
METAGGA = R2SCAN
ICORELEVEL = 2
CLNT = 1
CLN = 3
CLL = 2
CLZ = 1

       N       E                     dE             d eps       ncg     rms          rms(c)
DAV:  13    -0.618188237996E+03   -0.78339E-04   -0.13608E-03 42760   0.147E-01    0.719E-02
DAV:  14    -0.618188221286E+03    0.16710E-04   -0.13674E-04 18224   0.661E-02
   1 F= -.61818822E+03 E0= -.61804029E+03  d E =-.295866E+00
the core state eigenenergies are
   1-  1s -24258.1329  2s  -3555.9019  2p  -3192.8026  3s   -642.7973  3p   -522.1862
       3d   -330.5331

       N       E                     dE             d eps       ncg     rms          rms(c)
DAV:  14    -0.100245903458E+04   -0.48091E-04   -0.45513E-04 32264   0.706E-02    0.442E-02
DAV:  15    -0.100245904089E+04   -0.63087E-05   -0.80382E-06 12880   0.375E-02
   1 F= -.10024590E+04 E0= -.10023254E+04  d E =-.267317E+00
```

VASP's list of core levels for the supercell without the hole has it at -330.5331 eV, and that run has its Fermi level at 9.5877 eV. So the hole adds (-1002.325) − (-618.040) + (-330.533) − (9.588) = -724.406 eV to the level's depth.

| Site | Depth (eV) | Hole taken from | What it adds (eV) | Sum (eV) |
| --- | --- | --- | --- | --- |
| Pd1 | 340.147 | Pd1 | -724.406 | -384.259 |

## Shifts

The mean of Pd's sums in Fr2Pd3, weighted by atoms, is -384.044 eV. So Pd1's line lies at -383.975 − (-384.044) = +0.07 eV from it. The column without the hole is the same difference of the depths alone, and the error bar is how much that changes in LAK.

| Element | Reference | Mean of its sums (eV) |
| --- | --- | --- |
| Pd | Fr2Pd3 | -384.044 |
| Fr | Fr2Pd3 | -16.429 |

| Line | Phase | Site | Atoms | Reference | Shift (eV) | That shell's level, without the hole (eV) | Own hole |
| --- | --- | --- | --- | --- | --- | --- | --- |
| Pd 3d | S27 | Pd1 | 1 | Fr2Pd3 | +0.07 ± 0.05 | +0.08 | no |
| Pd 3d | S27 | Pd2 | 1 | Fr2Pd3 | +0.05 ± 0.04 | +0.07 | no |
| Pd 3d | S27 | Pd3 | 1 | Fr2Pd3 | +0.04 ± 0.03 | +0.06 | no |
| Pd 3d | S27 | Pd4 | 1 | Fr2Pd3 | +0.08 ± 0.05 | +0.10 | no |
| Pd 3d | S27 | Pd5 | 1 | Fr2Pd3 | +0.04 ± 0.05 | +0.06 | no |
| Pd 3d | S27 | Pd6 | 1 | Fr2Pd3 | +0.05 ± 0.05 | +0.07 | yes |
| Pd 3d | S27 | Pd7 | 1 | Fr2Pd3 | +0.09 ± 0.05 | +0.10 | yes |
| Pd 3d | S27 | Pd8 | 1 | Fr2Pd3 | +0.04 ± 0.04 | +0.06 | no |
| Pd 3d | S27 | Pd9 | 1 | Fr2Pd3 | +0.07 ± 0.05 | +0.08 | no |
| Pd 3d | S27 | Pd10 | 1 | Fr2Pd3 | +0.05 ± 0.04 | +0.07 | no |
| Pd 3d | Fr2Pd3 | Pd1 | 2 | Fr2Pd3 | +0.00 ± 0.01 | -0.02 | yes |
| Pd 3d | Fr2Pd3 | Pd2 | 1 | Fr2Pd3 | -0.01 ± 0.02 | +0.04 | yes |
| Pd 3d | Pd | Pd1 | 1 | Fr2Pd3 | -0.21 ± 0.08 | +0.23 | yes |
| Fr 4f | S27 | Fr1 | 1 | Fr2Pd3 | +0.08 ± 0.07 | +0.00 | yes |
| Fr 4f | S27 | Fr2 | 1 | Fr2Pd3 | +0.09 ± 0.07 | +0.01 | no |
| Fr 4f | S27 | Fr3 | 1 | Fr2Pd3 | +0.08 ± 0.07 | +0.00 | no |
| Fr 4f | S27 | Fr4 | 1 | Fr2Pd3 | +0.07 ± 0.07 | -0.01 | yes |
| Fr 4f | S27 | Fr5 | 1 | Fr2Pd3 | +0.07 ± 0.07 | -0.01 | no |
| Fr 4f | S27 | Fr6 | 1 | Fr2Pd3 | +0.09 ± 0.07 | +0.01 | no |

The spacing of two elements' lines needs no valence top, and no correction for images while both holes stay compact, so its change from a competing phase is the surer mark. Its error bar is how much the same change, taken from the depths alone, differs in LAK.

| Lines | Phase | Competing phase | Difference of the mean sums (eV) | The same in the competing phase (eV) | Change (eV) |
| --- | --- | --- | --- | --- | --- |
| Fr 4f − Pd 3d | S27 | Fr2Pd3 | 367.638 | 367.615 | +0.02 ± 0.02 |

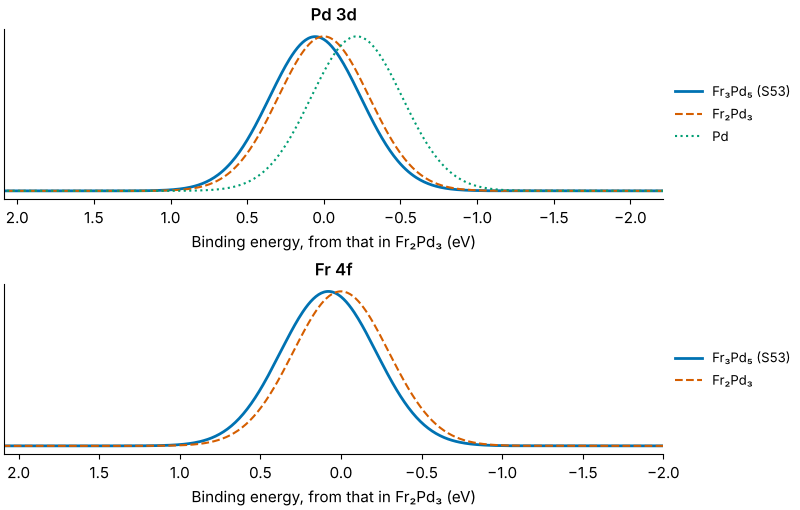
The core-level photoemission lines of Fr3Pd5 (S53) and of its competing phases, with a core hole, in r²SCAN. Each crystal's energies are counted from its own valence top, or Fermi level if it has no gap, so unless both are metals, an offset between two crystals' lines includes the difference between those zeros. Each panel's zero is the mean line of the phase that its axis names. Lines are drawn 0.7 eV wide, without spin–orbit partners or satellites.

## Wall times

Each is the whole time from the start to the converged result. Like runs can differ several times over from one machine to another.

```
VASP, r²SCAN, core levels, Fr3Pd5 (S27), 16 atoms, 500 eV, 7×4×3 k-points: 9.1 min on 16 virtual CPU cores (AMD EPYC)
VASP, LAK, core levels, Fr3Pd5 (S27), 16 atoms, 500 eV, 7×4×3 k-points: 11.5 min on 16 virtual CPU cores (Intel(R) Xeon(R) Processor)
VASP, r²SCAN, ground state and a hole in Pd6's 3d, Fr3Pd5 (S27), 32 atoms, 450 eV, 4×4×3 k-points: 16.6 min on 16 virtual CPU cores (AMD EPYC)
VASP, r²SCAN, ground state and a hole in Pd7's 3d, Fr3Pd5 (S27), 32 atoms, 450 eV, 4×4×3 k-points: 69.2 min on 16 virtual CPU cores (AMD EPYC)
VASP, r²SCAN, ground state and a hole in Fr1's 4f, Fr3Pd5 (S27), 32 atoms, 450 eV, 4×4×3 k-points: 13.4 min on 16 virtual CPU cores (AMD EPYC)
VASP, r²SCAN, ground state and a hole in Fr4's 4f, Fr3Pd5 (S27), 32 atoms, 450 eV, 4×4×3 k-points: 27.1 min on 16 virtual CPU cores (AMD EPYC)
VASP, r²SCAN, core levels, Fr2Pd3, 5 atoms, 500 eV, 9×9×4 k-points: 3.8 min on 16 virtual CPU cores (Intel(R) Xeon(R) Processor)
VASP, LAK, core levels, Fr2Pd3, 5 atoms, 500 eV, 9×9×4 k-points: 4.2 min on 16 virtual CPU cores (Intel(R) Xeon(R) Processor @ 2.80GHz)
VASP, r²SCAN, ground state and a hole in Pd1's 3d, Fr2Pd3, 35 atoms, 450 eV, 3×3×3 k-points: 26.4 min on 16 virtual CPU cores (AMD EPYC)
VASP, r²SCAN, ground state and a hole in Pd2's 3d, Fr2Pd3, 35 atoms, 450 eV, 3×3×3 k-points: 14.4 min on 16 virtual CPU cores (AMD EPYC)
VASP, r²SCAN, ground state and a hole in Fr1's 4f, Fr2Pd3, 35 atoms, 450 eV, 3×3×3 k-points: 24.7 min on 16 virtual CPU cores (Intel(R) Xeon(R) Processor @ 2.80GHz)
VASP, r²SCAN, core levels, Pd, 1 atoms, 500 eV, 15×15×15 k-points: 0.25 min on 16 virtual CPU cores (AMD EPYC)
VASP, LAK, core levels, Pd, 1 atoms, 500 eV, 15×15×15 k-points: 0.25 min on 16 virtual CPU cores (AMD EPYC)
VASP, r²SCAN, ground state and a hole in Pd1's 3d, Pd, 27 atoms, 450 eV, 6×5×5 k-points: 18.1 min on 16 virtual CPU cores (AMD EPYC)
```
